# Local structure and the atoms' vibrations: K2TlAgHg2Sb6O18, polymorph F1-3

The nominal charges in K2TlAgHg2Sb6O18 are K +1, Tl +1, Ag +1, Hg +1, Sb +5 and O -2.

The phonons here are calculated in the learned interatomic potential that was used for the structure search.

Total scattering and X-ray absorption fine structure see distances between atoms, blurred by vibration. Neighbours tend to move together, so the blur is less than their separate motions would give. For two atoms joined by the unit vector d, the mean square relative displacement is σ² = d·U₁·d + d·U₂·d − 2⟨(d·u₁)(d·u₂)⟩, where U is an atom's own mean square displacement and the last term is summed over all the phonons with their phases.

## Polymorph F1-3

The phonons are the learned potential's, from a supercell of 3120 atoms and a mesh of 8×6×6 wave vectors. Distances are those of its static structure, with no thermal expansion.

### Near contacts

Each row is a set of contacts that symmetry makes equal, in the first shell of its two elements. Two elements are listed if their shortest distance is within 1.25 times the larger of their nearest-neighbour distances. A shell ends at the widest gap in their distances that begins within 1.35 times the shortest. σ² is in Å². The last column is the share of the two atoms' separate motion at 300 K that their moving together removes.

| Pair | Length (Å) | In the primitive cell | σ² at 20 K | σ² at 100 K | σ² at 200 K | σ² at 300 K | σ² at 450 K | σ² at 600 K | Correlation |
| --- | --- | --- | --- | --- | --- | --- | --- | --- | --- |
| K–O | 2.539 | 2 | 0.0045 | 0.0048 | 0.0062 | 0.0080 | 0.0111 | 0.0143 | 47% |
| K–O | 2.568 | 2 | 0.0046 | 0.0049 | 0.0062 | 0.0080 | 0.0112 | 0.0144 | 43% |
| K–O | 2.584 | 2 | 0.0049 | 0.0053 | 0.0069 | 0.0091 | 0.0127 | 0.0165 | 40% |
| K–O | 2.588 | 2 | 0.0047 | 0.0050 | 0.0065 | 0.0084 | 0.0117 | 0.0152 | 40% |
| K–O | 2.638 | 2 | 0.0051 | 0.0055 | 0.0073 | 0.0097 | 0.0136 | 0.0177 | 35% |
| K–O | 2.650 | 2 | 0.0051 | 0.0055 | 0.0073 | 0.0097 | 0.0137 | 0.0178 | 34% |
| K–O | 2.655 | 2 | 0.0055 | 0.0064 | 0.0089 | 0.0120 | 0.0170 | 0.0223 | 35% |
| K–O | 2.667 | 2 | 0.0055 | 0.0067 | 0.0095 | 0.0129 | 0.0184 | 0.0240 | 36% |
| K–O | 2.675 | 2 | 0.0055 | 0.0063 | 0.0087 | 0.0118 | 0.0168 | 0.0219 | 30% |
| K–O | 2.708 | 2 | 0.0058 | 0.0069 | 0.0099 | 0.0135 | 0.0193 | 0.0253 | 30% |
| K–O | 2.710 | 2 | 0.0058 | 0.0075 | 0.0111 | 0.0153 | 0.0220 | 0.0289 | 31% |
| K–O | 2.711 | 2 | 0.0059 | 0.0075 | 0.0110 | 0.0152 | 0.0218 | 0.0286 | 33% |
| Ag–O | 2.500 | 2 | 0.0052 | 0.0072 | 0.0113 | 0.0160 | 0.0232 | 0.0305 | 26% |
| Ag–O | 2.516 | 2 | 0.0053 | 0.0077 | 0.0123 | 0.0174 | 0.0254 | 0.0335 | 23% |
| Ag–O | 2.589 | 2 | 0.0055 | 0.0083 | 0.0134 | 0.0190 | 0.0277 | 0.0366 | 21% |
| Ag–O | 2.657 | 2 | 0.0058 | 0.0087 | 0.0141 | 0.0201 | 0.0293 | 0.0388 | 10% |
| Ag–O | 2.661 | 2 | 0.0062 | 0.0098 | 0.0164 | 0.0235 | 0.0344 | 0.0455 | 10% |
| Ag–O | 2.737 | 2 | 0.0066 | 0.0106 | 0.0178 | 0.0257 | 0.0377 | 0.0499 | 4% |
| Sb–O | 1.936 | 2 | 0.0018 | 0.0018 | 0.0020 | 0.0022 | 0.0026 | 0.0032 | 70% |
| Sb–O | 1.943 | 2 | 0.0018 | 0.0019 | 0.0020 | 0.0022 | 0.0027 | 0.0033 | 69% |
| Sb–O | 1.950 | 2 | 0.0018 | 0.0019 | 0.0020 | 0.0022 | 0.0027 | 0.0033 | 67% |
| Sb–O | 1.951 | 2 | 0.0019 | 0.0019 | 0.0020 | 0.0023 | 0.0028 | 0.0034 | 68% |
| Sb–O | 1.951 | 2 | 0.0019 | 0.0019 | 0.0020 | 0.0023 | 0.0028 | 0.0034 | 67% |
| Sb–O | 1.954 | 2 | 0.0019 | 0.0019 | 0.0020 | 0.0022 | 0.0027 | 0.0033 | 66% |
| Sb–O | 1.957 | 2 | 0.0019 | 0.0020 | 0.0021 | 0.0024 | 0.0029 | 0.0036 | 66% |
| Sb–O | 1.957 | 2 | 0.0019 | 0.0019 | 0.0020 | 0.0023 | 0.0028 | 0.0034 | 65% |
| Sb–O | 1.959 | 2 | 0.0019 | 0.0019 | 0.0021 | 0.0023 | 0.0029 | 0.0035 | 67% |
| Sb–O | 1.961 | 2 | 0.0019 | 0.0019 | 0.0021 | 0.0023 | 0.0028 | 0.0035 | 64% |
| Sb–O | 1.961 | 2 | 0.0019 | 0.0019 | 0.0021 | 0.0024 | 0.0029 | 0.0035 | 67% |
| Sb–O | 1.962 | 2 | 0.0019 | 0.0020 | 0.0021 | 0.0024 | 0.0029 | 0.0036 | 66% |
| Sb–O | 1.962 | 2 | 0.0019 | 0.0020 | 0.0021 | 0.0024 | 0.0029 | 0.0036 | 67% |
| Sb–O | 1.962 | 2 | 0.0019 | 0.0020 | 0.0021 | 0.0024 | 0.0030 | 0.0036 | 63% |
| Sb–O | 1.963 | 2 | 0.0019 | 0.0020 | 0.0021 | 0.0024 | 0.0029 | 0.0036 | 63% |
| Sb–O | 1.964 | 2 | 0.0019 | 0.0019 | 0.0021 | 0.0023 | 0.0028 | 0.0034 | 64% |
| Sb–O | 1.967 | 2 | 0.0019 | 0.0019 | 0.0021 | 0.0024 | 0.0029 | 0.0035 | 63% |
| Sb–O | 1.968 | 2 | 0.0019 | 0.0020 | 0.0021 | 0.0024 | 0.0030 | 0.0036 | 65% |
| Sb–O | 1.969 | 2 | 0.0019 | 0.0020 | 0.0021 | 0.0024 | 0.0029 | 0.0035 | 63% |
| Sb–O | 1.969 | 2 | 0.0019 | 0.0020 | 0.0021 | 0.0024 | 0.0030 | 0.0036 | 64% |
| Sb–O | 1.970 | 2 | 0.0019 | 0.0019 | 0.0021 | 0.0023 | 0.0029 | 0.0035 | 63% |
| Sb–O | 1.970 | 2 | 0.0019 | 0.0020 | 0.0022 | 0.0024 | 0.0030 | 0.0037 | 64% |
| Sb–O | 1.970 | 2 | 0.0020 | 0.0020 | 0.0022 | 0.0024 | 0.0030 | 0.0037 | 63% |
| Sb–O | 1.970 | 2 | 0.0020 | 0.0020 | 0.0022 | 0.0025 | 0.0031 | 0.0037 | 62% |
| Sb–O | 1.971 | 2 | 0.0019 | 0.0019 | 0.0021 | 0.0023 | 0.0029 | 0.0035 | 63% |
| Sb–O | 1.973 | 2 | 0.0019 | 0.0020 | 0.0021 | 0.0024 | 0.0030 | 0.0037 | 62% |
| Sb–O | 1.977 | 2 | 0.0020 | 0.0020 | 0.0022 | 0.0025 | 0.0031 | 0.0038 | 63% |
| Sb–O | 1.981 | 2 | 0.0020 | 0.0020 | 0.0022 | 0.0025 | 0.0031 | 0.0038 | 62% |
| Sb–O | 1.984 | 2 | 0.0020 | 0.0021 | 0.0023 | 0.0026 | 0.0033 | 0.0041 | 63% |
| Sb–O | 1.985 | 2 | 0.0020 | 0.0021 | 0.0023 | 0.0026 | 0.0032 | 0.0039 | 61% |
| Sb–O | 1.994 | 2 | 0.0021 | 0.0021 | 0.0024 | 0.0027 | 0.0034 | 0.0042 | 62% |
| Sb–O | 1.995 | 2 | 0.0021 | 0.0022 | 0.0024 | 0.0027 | 0.0034 | 0.0042 | 61% |
| Sb–O | 1.998 | 2 | 0.0021 | 0.0022 | 0.0024 | 0.0028 | 0.0035 | 0.0044 | 61% |
| Sb–O | 2.005 | 2 | 0.0021 | 0.0022 | 0.0025 | 0.0029 | 0.0036 | 0.0045 | 58% |
| Sb–O | 2.012 | 2 | 0.0022 | 0.0023 | 0.0026 | 0.0030 | 0.0038 | 0.0048 | 59% |
| Sb–O | 2.047 | 2 | 0.0024 | 0.0025 | 0.0029 | 0.0035 | 0.0046 | 0.0058 | 53% |
| Hg–O | 2.320 | 2 | 0.0036 | 0.0053 | 0.0081 | 0.0113 | 0.0162 | 0.0213 | 44% |
| Hg–O | 2.387 | 2 | 0.0044 | 0.0067 | 0.0105 | 0.0148 | 0.0215 | 0.0283 | 21% |
| Hg–O | 2.402 | 2 | 0.0044 | 0.0060 | 0.0090 | 0.0126 | 0.0181 | 0.0238 | 25% |
| Hg–O | 2.405 | 2 | 0.0040 | 0.0061 | 0.0096 | 0.0135 | 0.0195 | 0.0257 | 41% |
| Hg–O | 2.509 | 2 | 0.0046 | 0.0078 | 0.0130 | 0.0185 | 0.0271 | 0.0357 | 24% |
| Hg–O | 2.685 | 2 | 0.0055 | 0.0108 | 0.0188 | 0.0273 | 0.0402 | 0.0533 | 17% |
| Tl–O | 2.495 | 2 | 0.0039 | 0.0055 | 0.0083 | 0.0115 | 0.0166 | 0.0218 | 43% |
| Tl–O | 2.695 | 2 | 0.0047 | 0.0078 | 0.0129 | 0.0184 | 0.0269 | 0.0356 | 29% |
| Tl–O | 2.757 | 2 | 0.0050 | 0.0088 | 0.0148 | 0.0212 | 0.0310 | 0.0410 | 20% |
| Tl–O | 2.796 | 2 | 0.0061 | 0.0108 | 0.0184 | 0.0266 | 0.0392 | 0.0519 | 2% |
| Tl–O | 2.834 | 2 | 0.0061 | 0.0108 | 0.0184 | 0.0266 | 0.0392 | 0.0519 | −3% |
| Tl–O | 3.133 | 2 | 0.0072 | 0.0135 | 0.0236 | 0.0344 | 0.0509 | 0.0675 | −8% |
| Ag–Hg | 2.862 | 2 | 0.0028 | 0.0056 | 0.0105 | 0.0155 | 0.0230 | 0.0306 | 62% |
| Ag–Hg | 2.882 | 2 | 0.0030 | 0.0063 | 0.0118 | 0.0174 | 0.0260 | 0.0345 | 62% |
| Tl–Ag | 2.996 | 2 | 0.0033 | 0.0072 | 0.0136 | 0.0202 | 0.0301 | 0.0401 | 51% |
| Hg–Hg | 2.571 | 2 | 0.0010 | 0.0012 | 0.0019 | 0.0027 | 0.0040 | 0.0053 | 82% |

Where a shell is narrow, a measurement sees its thermal σ² and the static variance of its lengths added together. By kind, and split at any gap of over 0.2 Å, these are:

| Pair | Contacts in the primitive cell | Mean length (Å) | Static variance (Å²) | Thermal σ² at 20 K (Å²) | At 300 K | Range of lengths (Å) | Range of σ² at 300 K |
| --- | --- | --- | --- | --- | --- | --- | --- |
| K–O | 24 | 2.641 | 0.0032 | 0.0052 | 0.0111 | 2.539 to 2.711 | 0.0080 to 0.0153 |
| Ag–O | 12 | 2.610 | 0.0071 | 0.0058 | 0.0203 | 2.500 to 2.737 | 0.0160 to 0.0257 |
| Sb–O | 72 | 1.971 | 0.0004 | 0.0020 | 0.0025 | 1.936 to 2.047 | 0.0022 to 0.0035 |
| Hg–O | 12 | 2.451 | 0.0140 | 0.0044 | 0.0163 | 2.320 to 2.685 | 0.0113 to 0.0273 |
| Tl–O from 2.50 Å | 10 | 2.715 | 0.0143 | 0.0051 | 0.0209 | 2.495 to 2.834 | 0.0115 to 0.0266 |
| Tl–O from 3.13 Å | 2 | 3.133 | 0.0000 | 0.0072 | 0.0344 | 3.133 to 3.133 | 0.0344 to 0.0344 |
| Ag–Hg | 4 | 2.872 | 0.0001 | 0.0029 | 0.0164 | 2.862 to 2.882 | 0.0155 to 0.0174 |
| Tl–Ag | 2 | 2.996 | 0.0000 | 0.0033 | 0.0202 | 2.996 to 2.996 | 0.0202 to 0.0202 |
| Hg–Hg | 2 | 2.571 | 0.0000 | 0.0010 | 0.0027 | 2.571 to 2.571 | 0.0027 to 0.0027 |

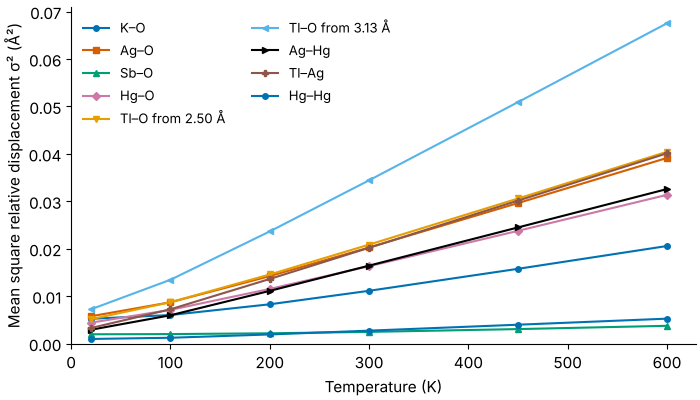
The mean σ² of each kind of near contact in F1-3. A stiff bond has a small value that rises slowly.

### Pair distribution

Every pair within 13.5 Å adds a Gaussian of variance σ² at its distance. With ρᵢⱼ(r) the pairs of two elements per Å and per atom, each counted from both of its atoms, ρ the atoms per Å³ and w an element's weight, G(r) = Σ wᵢ·wⱼ·ρᵢⱼ(r)/(⟨w⟩²·r) − 4πr·ρ. Here ρ = 1/13.866. For X-rays w is taken as the atomic number, and for neutrons it is the natural element's scattering length in pymatgen's table. At 300 K, in 1/Å²:

| r (Å) | X-rays | neutrons |
| --- | --- | --- |
| 1.20 | −1.09 | −1.09 |
| 1.30 | −1.18 | −1.18 |
| 1.40 | −1.27 | −1.27 |
| 1.50 | −1.36 | −1.36 |
| 1.60 | −1.45 | −1.45 |
| 1.70 | −1.54 | −1.54 |
| 1.80 | −1.61 | −1.60 |
| 1.90 | 0.69 | 1.63 |
| 2.00 | 2.78 | 4.57 |
| 2.10 | −1.54 | −1.38 |
| 2.20 | −1.84 | −1.70 |
| 2.30 | −1.69 | −1.32 |
| 2.40 | −1.52 | −0.95 |
| 2.50 | −0.65 | −0.19 |
| 2.60 | 0.36 | 1.77 |
| 2.70 | −0.80 | 3.21 |
| 2.80 | −0.63 | 3.25 |
| 2.90 | −0.78 | 1.61 |
| 3.00 | −1.36 | −0.69 |
| 3.10 | −1.89 | −1.81 |
| 3.20 | −1.96 | −2.03 |
| 3.30 | −1.17 | −1.85 |
| 3.40 | −0.03 | −1.56 |
| 3.50 | 1.06 | −1.31 |
| 3.60 | 7.97 | 0.47 |
| 3.70 | 10.21 | 1.90 |
| 3.80 | 3.44 | 1.15 |
| 3.90 | 1.18 | 1.14 |
| 4.00 | 0.12 | 0.32 |
| 4.10 | −0.33 | −0.75 |
| 4.20 | −0.70 | −0.94 |
| 4.30 | −1.01 | −0.25 |
| 4.40 | −0.01 | 2.63 |
| 4.50 | 1.03 | 4.53 |
| 4.60 | −1.00 | 0.79 |
| 4.70 | −2.27 | −1.92 |
| 4.80 | −2.25 | −2.30 |
| 4.90 | −2.01 | −2.14 |
| 5.00 | −1.84 | −1.98 |
| 5.10 | −1.66 | −1.29 |
| 5.20 | −1.27 | 0.86 |
| 5.30 | −0.93 | 2.60 |
| 5.40 | −0.68 | 1.19 |
| 5.50 | 0.81 | 0.57 |
| 5.60 | 0.29 | −0.81 |
| 5.70 | −1.54 | −2.57 |
| 5.80 | −2.09 | −2.89 |
| 5.90 | −1.66 | −2.35 |
| 6.00 | −0.70 | −1.04 |
| 6.10 | −0.19 | −0.12 |
| 6.20 | 1.40 | 1.12 |
| 6.30 | 7.44 | 4.68 |
| 6.40 | 5.90 | 5.27 |
| 6.50 | −0.10 | 1.18 |
| 6.60 | −1.96 | −1.72 |
| 6.70 | −2.06 | −2.20 |
| 6.80 | −1.60 | −1.53 |
| 6.90 | −1.52 | −1.20 |
| 7.00 | −1.45 | −1.17 |
| 7.10 | 0.01 | 0.13 |
| 7.20 | 3.17 | 2.20 |
| 7.30 | 7.56 | 3.25 |
| 7.40 | 2.92 | 0.70 |
| 7.50 | −1.12 | −1.11 |
| 7.60 | −1.71 | −0.95 |
| 7.70 | −2.05 | −0.06 |
| 7.80 | −2.15 | 1.07 |
| 7.90 | −1.77 | 1.18 |
| 8.00 | −1.62 | −0.66 |

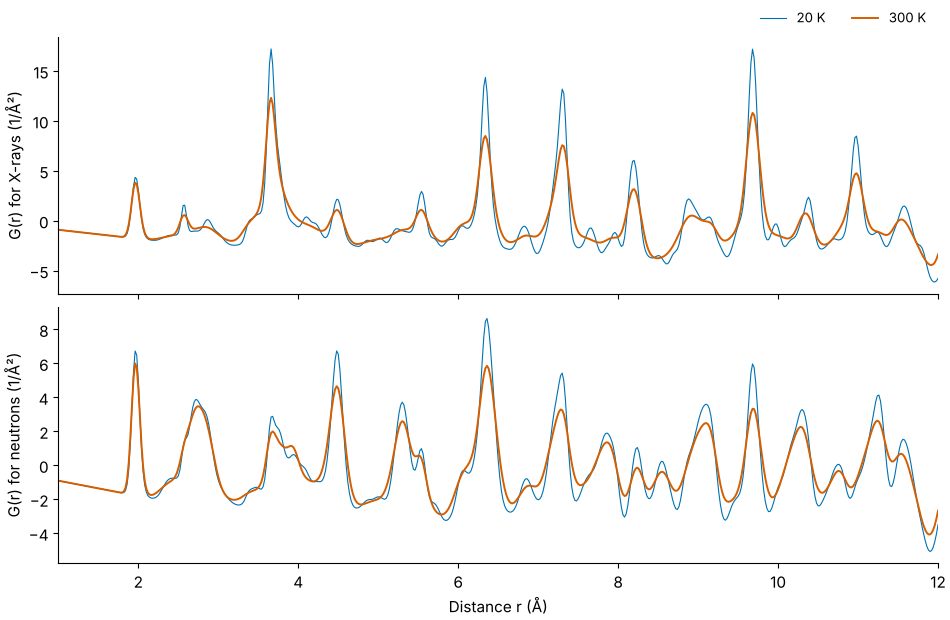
The reduced pair distribution function of F1-3 at 20 and 300 K, weighted for X-rays and for neutrons. The peaks' widths come from harmonic vibration alone, with no instrument's blur.

### Kinetic energies and isotopes

An atom's kinetic energy K is half of its share of every mode's energy, and its mean force constant is its mass times its mean square angular frequency. K exceeds the classical 3kT/2 by an amount that, when hot, goes as the force constant over the mass, so among one element's sites the stiffest draws the heavy isotopes most. Modes too soft to count elsewhere are given their classical energy here. For a nominal isotope one unit heavier than the element's mean mass m, whether or not it has one, ln β = (K/kT − 3/2)/(m + 1), to first order in the mass. For the first site below at 300 K that is (55.499/25.852 − 1.5)/(16.00 + 1) = 38.05×10⁻³. Between two phases at equilibrium the difference of their 1000 ln β is the vibrational part of the fractionation, per thousand. In the heaviest elements the nucleus's size matters more.

| Element | Atoms | Nearest neighbour (Å) | K at 20 K (meV) | K at 300 K | K at 600 K | Force constant (N/m) | 1000 ln β at 300 K | At 600 K |
| --- | --- | --- | --- | --- | --- | --- | --- | --- |
| O | 2 | 1.957 | 42.111 | 55.499 | 86.866 | 247 | 38.05 | 10.59 |
| O | 2 | 1.962 | 42.896 | 55.745 | 86.967 | 249 | 38.61 | 10.71 |
| O | 2 | 1.984 | 41.579 | 54.424 | 86.130 | 225 | 35.60 | 9.75 |
| O | 2 | 1.943 | 43.566 | 56.405 | 87.396 | 261 | 40.11 | 11.20 |
| O | 2 | 2.012 | 41.242 | 53.714 | 85.649 | 212 | 33.99 | 9.21 |
| O | 2 | 1.951 | 42.683 | 55.729 | 86.985 | 250 | 38.57 | 10.73 |
| O | 2 | 1.977 | 42.738 | 55.113 | 86.529 | 236 | 37.17 | 10.21 |
| O | 2 | 1.951 | 42.973 | 55.947 | 87.116 | 253 | 39.07 | 10.88 |
| O | 2 | 1.957 | 43.882 | 56.084 | 87.137 | 253 | 39.38 | 10.90 |
| O | 2 | 1.970 | 42.612 | 55.497 | 86.817 | 245 | 38.04 | 10.54 |
| O | 2 | 1.998 | 42.227 | 54.663 | 86.247 | 228 | 36.15 | 9.89 |
| O | 2 | 1.954 | 44.259 | 56.305 | 87.259 | 256 | 39.88 | 11.04 |
| O | 2 | 1.962 | 42.978 | 55.701 | 86.933 | 248 | 38.51 | 10.67 |
| O | 2 | 1.964 | 44.334 | 56.222 | 87.184 | 254 | 39.69 | 10.95 |
| O | 2 | 1.968 | 43.365 | 56.003 | 87.096 | 252 | 39.20 | 10.85 |
| O | 2 | 1.961 | 43.231 | 55.718 | 86.925 | 247 | 38.55 | 10.66 |
| O | 2 | 1.970 | 42.107 | 54.803 | 86.361 | 232 | 36.47 | 10.02 |
| O | 2 | 1.936 | 42.213 | 55.624 | 86.953 | 249 | 38.33 | 10.69 |
| K | 2 | 2.584 | 15.158 | 41.047 | 78.708 | 72 | 2.19 | 0.56 |
| K | 2 | 2.539 | 14.258 | 40.958 | 78.665 | 69 | 2.10 | 0.53 |
| Ag | 2 | 2.500 | 7.416 | 39.314 | 77.826 | 46 | 0.19 | 0.05 |
| Sb | 2 | 1.936 | 22.971 | 44.446 | 80.553 | 591 | 1.79 | 0.47 |
| Sb | 2 | 1.951 | 22.994 | 44.390 | 80.519 | 584 | 1.77 | 0.47 |
| Sb | 2 | 1.950 | 22.866 | 44.360 | 80.502 | 581 | 1.76 | 0.46 |
| Sb | 2 | 1.961 | 23.361 | 44.576 | 80.618 | 604 | 1.83 | 0.48 |
| Sb | 2 | 1.954 | 22.969 | 44.390 | 80.517 | 584 | 1.77 | 0.47 |
| Sb | 2 | 1.961 | 22.936 | 44.393 | 80.518 | 584 | 1.77 | 0.47 |
| Hg | 2 | 2.320 | 7.516 | 39.501 | 77.922 | 117 | 0.14 | 0.04 |
| Hg | 2 | 2.402 | 7.410 | 39.466 | 77.904 | 111 | 0.13 | 0.03 |
| Tl | 2 | 2.495 | 5.670 | 39.115 | 77.727 | 56 | 0.06 | 0.02 |

## Limits

As a test, six supercells were drawn from the harmonic phonons' own distribution of displacements, with zero-point motion. This is the rms force that the harmonic constants miss in them, as a share of the whole, at the first of 100, 300 and 600 K where it passes 40%. The test's supercell is smaller than the phonons', and has harmonic constants of its own. A large share need not shift an element's mean frequency much.

| T (K) | All atoms of F1-3 | O | K | Ag | Sb | Hg | Tl |
| --- | --- | --- | --- | --- | --- | --- | --- |
| 300 | 21% | 18% | 29% | 43% | 21% | 52% | 42% |

The motion is harmonic, so the peaks are symmetric. These values have no error bar of their own. For Hg in F1-3 52% of the rms force isn't harmonic at 300 K, so that element's motion is rough from there. No separate long-range electric term is added to the phonons, so the splitting of longitudinal from transverse optical modes is missing at Γ and rough near it. Neutrons are strongly absorbed by natural Hg, and that absorption is left out.
